# Band edges against the vacuum: KTlV6Ag2Au2O18, polymorph F1

The nominal charges in KTlV6Ag2Au2O18 are K +1, Tl +1, V +5, Ag +1, Au +1 and O -2.

## Set-up

The slabs are cut from F1-3, the ordering of polymorph F1 that stands for the most weight at 300 K, 68%. The slabs are those of the surface energies, with the same indices.

A crystal's levels have no zero of their own, so a slab ties them to the vacuum. A thin slab's own levels are moved by its faces and by confinement, so the crystal's edges are carried into it instead, by the potential at the cores of the atoms in its middle. The ionisation energy runs from the valence top to the vacuum, and the electron affinity from the conduction bottom. Both depend on the face, through its dipole.

## The crystal

In r²SCAN+rVV10 on a 3×3×3 mesh, VASP printed the potential at each atom's core, and the levels at the k-points of the two edges:

```
 average (electrostatic) potential at core
       1-120.0607       2-119.9949       3-120.1371       4-120.5113       5-120.0635
       6-120.3935       7-120.1388       8-119.9401       9-120.3557      10-120.5448
      11-120.4155      12-120.3543      13-120.0650      14-120.0375      15-120.5150
      16-120.7526      17-120.1203      18-120.3211      19-120.0716      20-120.2879
      21-120.3991      22-120.6389      23-120.5375      24-120.4223      25-120.0099
      26-120.1690      27-120.1692      28-120.6142      29-120.0881      30-120.7156
      31-120.2004      32-119.8710      33-120.3449      34-120.7804      35-120.4260
      36-120.4946      37 -80.7435      38 -80.7244      39-103.8719      40-104.1842
      41-103.9783      42-104.1257      43-104.1856      44-104.0664      45-103.9907
      46-104.2481      47-103.7912      48-104.4313      49-104.1000      50-104.1916
      51 -93.6977      52 -93.7257      53 -93.7373      54 -94.1516      55 -94.5426
      56 -94.9642      57 -95.1153      58 -95.1103      59 -54.0110      60 -54.0552

 k-point     1 :       0.0000    0.0000    0.0000
  band No.  band energies     occupation 
    284       3.0193      2.00000
    285       3.0984      2.00000
    286       3.4644      2.00000
    287       5.1505      0.00000
    288       5.2551      0.00000
    289       5.3165      0.00000

 k-point     3 :       0.0000    0.3333    0.0000
  band No.  band energies     occupation 
    284       3.0266      2.00000
    285       3.0974      2.00000
    286       3.4432      2.00000
    287       5.1079      0.00000
    288       5.1927      0.00000
    289       5.2872      0.00000
```

The highest filled level is 3.464 eV and the lowest empty one 5.108, on the crystal's own zero. The band structure of this state, which has more k-points and is given with its DFT results, found its top 0.000 eV above the mesh's, so at 3.464 eV, and a gap of 1.643.

## The (010) face

The slab has 60 atoms in 1 repeat of the crystal, and as cut is 8.5 Å thick. No thicker one was run in DFT.

This is VASP's electrostatic energy of an electron, averaged over planes, on the slab's own zero. Each pair is a height above the slab's middle in Å and the energy in eV.

```
−11.54 2.242; −11.04 2.242; −10.54 2.242; −10.04 2.242; −9.54 2.243; −9.04 2.243; −8.54 2.244; −8.04 2.244; −7.54 2.244; −7.04 2.244; −6.54 2.242; −6.04 2.230; −5.54 2.165; −5.04 1.770; −4.54 −0.902; −4.04 −5.961; −3.54 −9.842; −3.04 −11.930; −2.54 −9.967; −2.04 −6.656; −1.54 −3.344; −1.04 −5.373; −0.54 −7.907; −0.04 −6.060; 0.46 −2.538; 0.96 −2.954; 1.46 −2.346; 1.96 −1.230; 2.46 −3.600; 2.96 −12.006; 3.46 −10.806; 3.96 −3.437; 4.46 1.244; 4.96 4.452; 5.46 4.958; 5.96 5.040; 6.46 5.054; 6.96 5.057; 7.46 5.057; 7.96 5.057; 8.46 5.057; 8.96 5.057; 9.46 5.057; 9.96 5.056; 10.46 5.056; 10.96 5.056; 11.46 5.056
```

The vacuum level, read 1.5 Å from the cell's edge, is 2.242 eV below the slab and 5.056 above it. It changes by 0.001 eV over the next 0.7 Å inward.

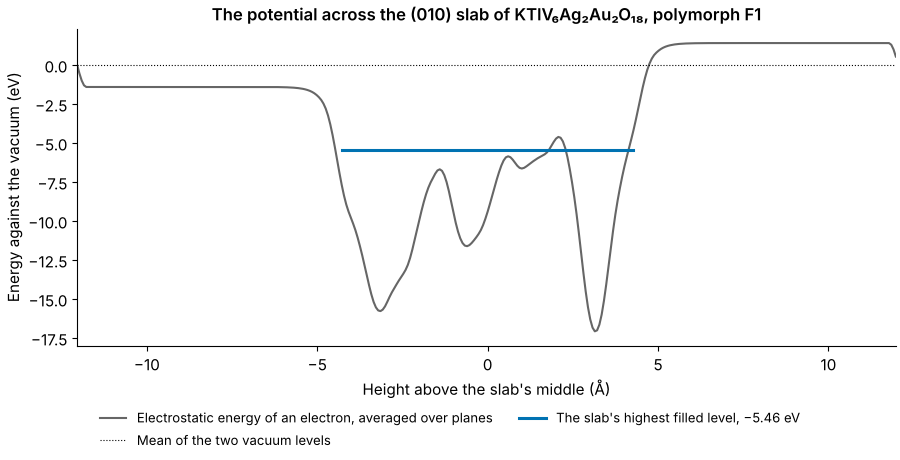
The potential across the (010) slab in r²SCAN+rVV10, with the slab's own highest filled level. The step at the cell's edge is the dipole correction.

VASP printed the potential at each atom's core, and the levels at the k-points of the slab's highest filled one and its lowest empty one:

```
 average (electrostatic) potential at core
       1-126.2853       2-126.3495       3-126.4813       4-126.7689       5-126.7616
       6-126.7925       7-126.7542       8-126.7111       9-126.6560      10-127.1711
      11-127.0657      12-126.9958      13-126.7450      14-126.7672      15-126.8754
      16-127.1861      17-127.1385      18-127.1493      19-126.5565      20-126.4380
      21-126.6362      22-125.6089      23-125.2932      24-125.1264      25-125.6684
      26-125.6892      27-126.1879      28-125.5690      29-125.5857      30-125.5927
      31-125.2741      32-125.4244      33-125.2406      34-125.5898      35-125.1325
      36-125.0123      37 -88.1934      38 -88.1650      39-110.2335      40-110.2371
      41-110.3396      42-110.6801      43-110.6106      44-110.6122      45-109.4300
      46-109.4870      47-109.8342      48-109.2714      49-108.8425      50-108.7241
      51-100.6188      52 -99.7738      53 -99.7404      54 -99.8045      55-101.1599
      56-101.3324      57-101.3565      58 -99.5202      59 -59.8384      60 -59.7252

 k-point     3 :       0.0000    0.5000    0.0000
  band No.  band energies     occupation 
    284      -2.7221      2.00000
    285      -2.5612      2.00000
    286      -1.8109      2.00000
    287      -1.2509      0.00000
    288      -1.1148      0.00000
    289      -1.0327      0.00000
```

The potential at each atom's core, in eV, is compared with that at the same site of the crystal. The atoms marked as inner give the shift between the two zeros, and the others show how far the face's influence reaches.

| Atom | Height (Å) | In the slab | In the crystal | Shift | Inner |
| --- | --- | --- | --- | --- | --- |
| O 1 | −4.27 | −126.285 | −119.995 | −6.290 |  |
| O 2 | −4.20 | −126.350 | −120.037 | −6.312 |  |
| O 3 | −4.10 | −126.481 | −120.169 | −6.312 |  |
| K 37 | −3.93 | −88.193 | −80.743 | −7.450 |  |
| K 38 | −3.83 | −88.165 | −80.724 | −7.441 |  |
| O 4 | −3.47 | −126.769 | −120.399 | −6.370 |  |
| O 5 | −3.44 | −126.762 | −120.356 | −6.406 |  |
| O 6 | −3.41 | −126.793 | −120.345 | −6.448 |  |
| V 39 | −3.26 | −110.234 | −103.978 | −6.255 |  |
| V 40 | −3.21 | −110.237 | −103.991 | −6.246 |  |
| V 41 | −3.17 | −110.340 | −104.100 | −6.240 |  |
| O 7 | −3.04 | −126.754 | −120.061 | −6.694 |  |
| O 8 | −3.01 | −126.711 | −120.065 | −6.646 |  |
| O 9 | −2.98 | −126.656 | −120.010 | −6.646 |  |
| Ag 51 | −2.81 | −100.619 | −94.152 | −6.467 |  |
| V 42 | −2.41 | −110.680 | −104.248 | −6.432 |  |
| V 44 | −2.37 | −110.612 | −104.126 | −6.487 |  |
| V 43 | −2.37 | −110.611 | −104.192 | −6.419 |  |
| O 10 | −2.32 | −127.171 | −120.753 | −6.418 |  |
| O 11 | −2.30 | −127.066 | −120.614 | −6.452 |  |
| O 12 | −2.29 | −126.996 | −120.511 | −6.484 |  |
| O 13 | −1.71 | −126.745 | −120.354 | −6.391 | yes |
| O 14 | −1.66 | −126.767 | −120.422 | −6.345 | yes |
| O 15 | −1.60 | −126.875 | −120.495 | −6.381 | yes |
| O 16 | −0.92 | −127.186 | −120.537 | −6.649 | yes |
| O 17 | −0.89 | −127.138 | −120.415 | −6.723 | yes |
| O 18 | −0.88 | −127.149 | −120.426 | −6.723 | yes |
| Au 55 | −0.60 | −101.160 | −94.964 | −6.196 | yes |
| Au 56 | −0.59 | −101.332 | −95.110 | −6.222 | yes |
| Au 57 | −0.57 | −101.356 | −95.115 | −6.241 | yes |
| Ag 52 | −0.16 | −99.774 | −93.726 | −6.048 | yes |
| Ag 53 | −0.13 | −99.740 | −93.698 | −6.043 | yes |
| Ag 54 | −0.09 | −99.805 | −93.737 | −6.067 | yes |
| Tl 59 | 0.93 | −59.838 | −54.011 | −5.827 | yes |
| O 19 | 1.00 | −126.556 | −120.639 | −5.918 | yes |
| Tl 60 | 1.03 | −59.725 | −54.055 | −5.670 | yes |
| O 20 | 1.04 | −126.438 | −120.545 | −5.893 | yes |
| O 21 | 1.09 | −126.636 | −120.780 | −5.856 | yes |
| O 22 | 1.65 | −125.609 | −120.515 | −5.094 |  |
| O 23 | 1.68 | −125.293 | −120.169 | −5.124 |  |
| O 24 | 1.72 | −125.126 | −120.137 | −4.989 |  |
| V 45 | 2.71 | −109.430 | −104.066 | −5.364 |  |
| V 46 | 2.75 | −109.487 | −104.184 | −5.303 |  |
| V 47 | 2.81 | −109.834 | −104.431 | −5.403 |  |
| O 26 | 2.90 | −125.689 | −120.394 | −5.296 |  |
| O 25 | 2.95 | −125.668 | −120.321 | −5.347 |  |
| O 28 | 3.15 | −125.569 | −120.120 | −5.449 |  |
| O 27 | 3.17 | −126.188 | −120.716 | −5.472 |  |
| O 29 | 3.18 | −125.586 | −120.088 | −5.498 |  |
| O 30 | 3.19 | −125.593 | −120.064 | −5.529 |  |
| V 48 | 3.24 | −109.271 | −104.186 | −5.086 |  |
| V 49 | 3.27 | −108.843 | −103.791 | −5.051 |  |
| V 50 | 3.33 | −108.724 | −103.872 | −4.852 |  |
| O 31 | 3.42 | −125.274 | −120.072 | −5.203 |  |
| O 32 | 3.58 | −125.424 | −120.200 | −5.224 |  |
| O 33 | 3.61 | −125.241 | −120.139 | −5.102 |  |
| Au 58 | 3.65 | −99.520 | −94.543 | −4.978 |  |
| O 34 | 4.07 | −125.590 | −120.288 | −5.302 |  |
| O 35 | 4.25 | −125.132 | −119.871 | −5.261 |  |
| O 36 | 4.26 | −125.012 | −119.940 | −5.072 |  |

The 17 inner atoms' mean shift is −6.188 eV, with a scatter of 0.179 about a slope that, if it went on, would drop 1.12 eV from the middle to a side.

No band edges are taken from this face, since its two sides differ, and its middle holds a field of about 0.3 V/Å, in a slab 9 Å thick. Its own highest filled level lies 4.05 and 6.87 eV under the vacuum below and above.

## The (001) face

The slab has 60 atoms in 1 repeat of the crystal, and as cut is 9.0 Å thick. No thicker one was run in DFT.

This is VASP's electrostatic energy of an electron, averaged over planes, on the slab's own zero. Each pair is a height above the slab's middle in Å and the energy in eV.

```
−11.79 3.147; −11.29 3.147; −10.79 3.147; −10.29 3.147; −9.79 3.147; −9.29 3.148; −8.79 3.148; −8.29 3.148; −7.79 3.148; −7.29 3.147; −6.79 3.138; −6.29 3.090; −5.79 2.801; −5.29 1.136; −4.79 −2.034; −4.29 −5.882; −3.79 −7.001; −3.29 −9.157; −2.79 −6.365; −2.29 −4.921; −1.79 −3.118; −1.29 −4.615; −0.79 −7.500; −0.29 −6.786; 0.21 −7.424; 0.71 −6.208; 1.21 −5.565; 1.71 −4.229; 2.21 −7.271; 2.71 −5.454; 3.21 −6.573; 3.71 −4.623; 4.21 −2.948; 4.71 −0.238; 5.21 2.569; 5.71 3.520; 6.21 4.479; 6.71 4.619; 7.21 4.640; 7.71 4.644; 8.21 4.645; 8.71 4.645; 9.21 4.646; 9.71 4.646; 10.21 4.646; 10.71 4.646; 11.21 4.646; 11.71 4.646
```

The vacuum level, read 1.5 Å from the cell's edge, is 3.147 eV below the slab and 4.646 above it. It changes by 0.000 eV over the next 0.7 Å inward.

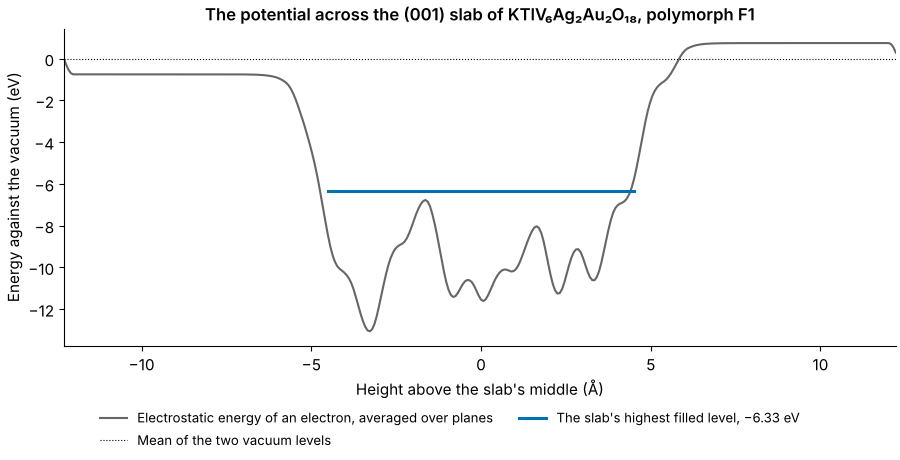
The potential across the (001) slab in r²SCAN+rVV10, with the slab's own highest filled level. The step at the cell's edge is the dipole correction.

VASP printed the potential at each atom's core, and the levels at the k-points of the slab's highest filled one and its lowest empty one:

```
 average (electrostatic) potential at core
       1-126.6466       2-126.5356       3-126.8742       4-126.9832       5-125.7564
       6-126.7831       7-126.6751       8-127.1340       9-126.8222      10-126.3610
      11-126.6863      12-126.2755      13-126.1549      14-126.2037      15-126.7776
      16-126.7854      17-125.8392      18-126.5519      19-125.7547      20-126.1709
      21-126.5575      22-126.6225      23-125.9314      24-125.7577      25-125.2940
      26-126.3027      27-125.7470      28-125.9664      29-126.0290      30-126.0868
      31-125.9115      32-125.2400      33-126.2878      34-125.4845      35-125.7390
      36-125.7780      37 -87.7548      38 -86.8510      39-110.4420      40-110.4164
      41-110.3560      42-110.1862      43-110.4097      44-110.1588      45-109.7918
      46-110.3659      47-109.4619      48-109.4573      49-109.5841      50-109.2107
      51-100.8317      52-100.2274      53 -99.9262      54 -99.6409      55-101.4711
      56-100.4812      57-101.0768      58-100.6024      59 -60.6760      60 -60.0671

 k-point     3 :       0.0000    0.5000    0.0000
  band No.  band energies     occupation 
    284      -2.7154      2.00000
    285      -2.6083      2.00000
    286      -2.4302      2.00000
    287      -1.0878      0.00000
    288      -1.0054      0.00000
    289      -0.8664      0.00000

 k-point     2 :       0.5000    0.0000    0.0000
  band No.  band energies     occupation 
    284      -2.7588      2.00000
    285      -2.6117      2.00000
    286      -2.4973      2.00000
    287      -1.1511      0.00000
    288      -0.9321      0.00000
    289      -0.9056      0.00000
```

The potential at each atom's core, in eV, is compared with that at the same site of the crystal. The atoms marked as inner give the shift between the two zeros, and the others show how far the face's influence reaches.

| Atom | Height (Å) | In the slab | In the crystal | Shift | Inner |
| --- | --- | --- | --- | --- | --- |
| O 7 | −5.11 | −126.675 | −120.354 | −6.321 |  |
| O 3 | −4.63 | −126.874 | −120.511 | −6.363 |  |
| O 2 | −4.41 | −126.536 | −119.995 | −6.541 |  |
| O 1 | −4.28 | −126.647 | −120.139 | −6.508 |  |
| Tl 59 | −4.24 | −60.676 | −54.011 | −6.665 |  |
| V 39 | −4.16 | −110.442 | −104.126 | −6.316 |  |
| V 40 | −3.96 | −110.416 | −103.978 | −6.438 |  |
| O 4 | −3.55 | −126.983 | −120.415 | −6.568 |  |
| Au 55 | −3.49 | −101.471 | −94.964 | −6.507 |  |
| O 6 | −3.31 | −126.783 | −120.515 | −6.268 |  |
| Ag 51 | −3.25 | −100.832 | −93.726 | −7.106 |  |
| O 5 | −3.19 | −125.756 | −120.120 | −5.636 |  |
| K 37 | −3.09 | −87.755 | −80.724 | −7.030 |  |
| O 8 | −2.99 | −127.134 | −120.061 | −7.073 |  |
| V 41 | −2.70 | −110.356 | −104.186 | −6.170 |  |
| O 9 | −2.43 | −126.822 | −120.639 | −6.183 |  |
| O 10 | −2.40 | −126.361 | −120.321 | −6.040 |  |
| O 11 | −2.13 | −126.686 | −120.399 | −6.287 |  |
| V 42 | −1.94 | −110.186 | −104.066 | −6.120 |  |
| O 12 | −1.92 | −126.275 | −120.288 | −5.988 |  |
| V 43 | −1.18 | −110.410 | −104.248 | −6.162 | yes |
| O 13 | −1.08 | −126.155 | −120.072 | −6.083 | yes |
| O 14 | −1.07 | −126.204 | −120.037 | −6.166 | yes |
| Ag 52 | −0.97 | −100.227 | −93.698 | −6.530 | yes |
| O 15 | −0.73 | −126.778 | −120.537 | −6.240 | yes |
| O 16 | −0.68 | −126.785 | −120.753 | −6.033 | yes |
| Au 56 | −0.54 | −100.481 | −94.543 | −5.939 | yes |
| V 44 | −0.43 | −110.159 | −103.991 | −6.168 | yes |
| O 17 | −0.07 | −125.839 | −120.088 | −5.751 | yes |
| O 18 | 0.02 | −126.552 | −120.422 | −6.130 | yes |
| Au 57 | 0.07 | −101.077 | −95.115 | −5.962 | yes |
| O 19 | 0.17 | −125.755 | −120.065 | −5.690 | yes |
| O 20 | 0.20 | −126.171 | −120.169 | −6.002 | yes |
| V 45 | 0.57 | −109.792 | −103.791 | −6.001 | yes |
| Ag 53 | 0.70 | −99.926 | −94.152 | −5.775 | yes |
| O 21 | 0.78 | −126.558 | −120.716 | −5.842 | yes |
| O 22 | 0.80 | −126.623 | −120.780 | −5.842 | yes |
| O 23 | 1.21 | −125.931 | −120.345 | −5.587 | yes |
| O 24 | 1.29 | −125.758 | −119.871 | −5.887 | yes |
| V 46 | 1.32 | −110.366 | −104.431 | −5.935 | yes |
| Tl 60 | 1.59 | −60.067 | −54.055 | −6.012 | yes |
| V 47 | 2.09 | −109.462 | −104.192 | −5.270 |  |
| O 25 | 2.09 | −125.294 | −120.169 | −5.125 |  |
| O 26 | 2.17 | −126.303 | −120.200 | −6.102 |  |
| Ag 54 | 2.31 | −99.641 | −93.737 | −5.904 |  |
| O 27 | 2.33 | −125.747 | −120.426 | −5.321 |  |
| O 28 | 2.39 | −125.966 | −120.614 | −5.352 |  |
| Au 58 | 2.90 | −100.602 | −95.110 | −5.492 |  |
| V 48 | 2.96 | −109.457 | −104.100 | −5.357 |  |
| O 29 | 3.08 | −126.029 | −120.064 | −5.965 |  |
| O 32 | 3.34 | −125.240 | −120.010 | −5.230 |  |
| O 31 | 3.46 | −125.912 | −120.495 | −5.417 |  |
| O 33 | 3.48 | −126.288 | −120.545 | −5.743 |  |
| K 38 | 3.53 | −86.851 | −80.743 | −6.108 |  |
| V 49 | 3.95 | −109.584 | −103.872 | −5.712 |  |
| O 35 | 4.25 | −125.739 | −119.940 | −5.799 |  |
| V 50 | 4.29 | −109.211 | −104.184 | −5.026 |  |
| O 36 | 4.42 | −125.778 | −120.356 | −5.422 |  |
| O 30 | 4.71 | −126.087 | −120.137 | −5.950 |  |
| O 34 | 5.46 | −125.484 | −120.394 | −5.091 |  |

The 21 inner atoms' mean shift is −5.987 eV, with a scatter of 0.160 about a slope that, if it went on, would drop 0.68 eV from the middle to a side.

No band edges are taken from this face, since its two sides differ, and its middle holds a field of about 0.2 V/Å, in a slab 9 Å thick. Its own highest filled level lies 5.58 and 7.08 eV under the vacuum below and above.

## Limits

The faces are clean and in vacuum. Water, adsorbates or another termination add dipoles, which would move these levels. Spin–orbit coupling is left out, and would move an edge that lies on a heavy element. (010) gives no band edges, since its two sides differ, and its middle holds a field of about 0.3 V/Å, in a slab 9 Å thick. (001) gives no band edges, since its two sides differ, and its middle holds a field of about 0.2 V/Å, in a slab 9 Å thick.
